# The orderings of K3Na7Li8Si6O3F36 on framework F2

The nominal charges in K3Na7Li8Si6O3F36 are K +1, Na +1, Li +1, Si +4, O -2 and F -1. This lists ways in which its elements can be arranged on one framework, each relaxed, atoms and cell together. These energies come from a learned interatomic potential, not from DFT, and are for static structures at zero pressure.

Framework F2 was taken from state S5. In its cell of 63 atoms, Li and Na share sites, which gives 6435 arrangements. With the shared sites taken as alike it has space group P1, and 1 symmetry operations map the cell on itself. 820 distinct ones were relaxed. A lattice cluster expansion proposed most of them, by importance sampling, but every energy is the potential's own. In 167 the atoms left the framework as they relaxed.

The mean cell, in Å and degrees: a 7.891, b 10.579, c 10.903, α 118.8, β 98.2, γ 91.7
Its other atoms, in fractional coordinates:
K 0.509 0.341 0.580
K 0.456 0.642 0.384
K 0.467 0.137 0.748
Si 0.174 0.553 0.602
Si 0.799 0.433 0.422
Si 0.777 0.972 0.540
Si 0.098 0.413 0.033
Si 0.779 0.546 0.944
Si 0.124 0.999 0.430
O 0.933 0.439 0.939
O 0.945 0.037 0.498
O 0.981 0.525 0.511
F 0.372 0.592 0.703
F 0.264 0.377 0.126
F 0.609 0.915 0.588
F 0.299 0.954 0.349
F 0.626 0.662 0.950
F 0.602 0.340 0.331
F 0.731 0.568 0.098
F 0.218 0.164 0.528
F 0.717 0.828 0.377
F 0.173 0.301 0.884
F 0.250 0.416 0.470
F 0.764 0.526 0.331
F 0.232 0.552 0.056
F 0.618 0.409 0.854
F 0.647 0.074 0.496
F 0.689 0.548 0.543
F 0.241 0.667 0.548
F 0.223 0.955 0.547
F 0.315 0.117 0.153
F 0.288 0.805 0.046
F 0.557 0.193 0.004
F 0.885 0.889 0.902
F 0.181 0.010 0.851
F 0.652 0.009 0.186
F 0.897 0.870 0.592
F 0.985 0.267 0.024
F 0.919 0.701 0.035
F 0.041 0.037 0.300
F 0.132 0.449 0.675
F 0.879 0.305 0.283
F 0.051 0.823 0.322
F 0.822 0.113 0.710
F 0.806 0.535 0.790
F 0.804 0.321 0.493
F 0.116 0.700 0.745
F 0.042 0.521 0.190
The shared sites:
1 0.847 0.687 0.729
2 0.151 0.744 0.142
3 0.151 0.896 0.953
4 0.811 0.109 0.368
5 0.926 0.053 0.856
6 0.148 0.254 0.271
7 0.746 0.365 0.096
8 0.426 0.964 0.214
9 0.310 0.180 0.005
10 0.776 0.867 0.047
11 0.364 0.619 0.904
12 0.566 0.159 0.159
13 0.144 0.853 0.647
14 0.883 0.677 0.308
15 0.988 0.307 0.710

Each line gives the elements on the shared sites in that order, the space group before relaxing if it isn't P1, the number of arrangements that symmetry makes the same as this one, the relaxed volume in Å³/atom, and the energy in meV per atom above the lowest state of K3Na7Li8Si6O3F36 that the search found. These are the 100 lowest of the 820, in no order.

Na Li Li Li Li Na Li Li Na Na Na Li Li Na Na, ×1, 12.34, +8.0
Na Li Na Na Li Na Na Li Li Li Li Li Li Na Na, ×1, 12.13, +10.6
Na Li Na Na Na Li Li Li Li Li Na Li Li Na Na, ×1, 12.22, +10.6
Na Li Li Li Na Na Na Li Li Na Na Li Li Na Li, ×1, 12.23, +10.8
Li Li Na Li Na Na Na Li Li Na Na Li Li Li Na, ×1, 12.29, +9.9
Na Li Li Li Li Na Na Li Na Na Na Li Li Li Na, ×1, 12.35, +10.4
Na Li Na Na Li Li Li Li Li Na Na Li Li Na Na, ×1, 12.23, +10.3
Na Li Li Na Li Na Na Na Li Li Li Li Li Na Na, ×1, 12.03, +9.5, left the framework
Na Na Li Li Li Na Na Li Li Na Li Li Li Na Na, ×1, 12.02, +7.3
Na Li Li Na Li Na Na Li Li Na Li Li Li Na Na, ×1, 12.21, +8.8
Li Na Li Na Li Na Li Li Li Na Na Li Li Na Na, ×1, 12.30, +9.6
Na Li Na Li Li Na Na Li Li Na Na Li Li Na Li, ×1, 12.11, +10.7
Na Na Li Li Na Na Na Li Li Li Li Li Li Na Na, ×1, 11.95, +9.8
Na Li Li Na Na Na Na Li Li Li Li Li Li Na Na, ×1, 12.12, +10.5
Na Li Li Li Li Na Li Li Li Na Na Na Li Na Na, ×1, 12.07, +10.8
Na Li Na Na Li Na Na Li Li Li Na Li Li Li Na, ×1, 12.16, +10.3
Li Li Na Li Na Na Na Li Li Na Li Li Li Na Na, ×1, 12.19, +10.4
Na Li Na Na Li Na Li Li Li Li Na Li Li Na Na, ×1, 12.20, +8.2
Na Li Li Na Li Na Na Li Li Na Na Li Li Li Na, ×1, 12.27, +7.8
Na Na Li Li Li Na Na Li Li Na Na Li Li Li Na, ×1, 12.20, +7.9
Na Li Li Na Na Na Li Li Li Li Na Li Li Na Na, ×1, 12.29, +8.6
Na Li Li Na Li Na Li Na Li Li Na Li Li Na Na, ×1, 12.30, +9.0
Na Na Li Li Li Na Li Li Li Na Na Li Li Na Na, ×1, 12.20, +7.5
Na Na Li Li Li Na Li Na Li Li Na Li Li Na Na, ×1, 12.19, +10.3
Na Li Li Na Li Na Li Li Li Na Na Li Li Na Na, ×1, 12.29, +4.3
Na Li Li Li Li Na Na Na Li Na Li Li Li Na Na, ×1, 12.14, +6.3
Na Na Li Na Li Na Na Li Li Li Li Li Li Na Na, ×1, 12.13, +10.8
Li Na Li Li Na Na Li Li Li Na Na Li Li Na Na, ×1, 12.32, +11.0
Li Li Li Na Na Na Li Li Li Na Na Li Li Na Na, ×1, 12.31, +10.4
Na Li Na Li Li Na Li Li Li Na Li Li Na Na Na, ×1, 12.06, +10.7
Na Li Li Li Na Na Na Na Li Li Li Li Li Na Na, ×1, 12.15, +6.9
Li Na Li Li Na Na Na Li Li Na Na Li Li Li Na, ×1, 12.35, +10.9
Na Li Li Li Na Na Na Li Li Na Li Li Li Na Na, ×1, 12.12, +7.7
Na Na Li Na Li Li Li Li Li Na Na Li Li Na Na, ×1, 12.27, +9.1
Na Li Na Li Li Na Na Li Li Na Li Li Li Na Na, ×1, 12.08, +7.6
Li Li Na Na Na Na Li Li Li Li Na Li Li Na Na, ×1, 12.21, +10.4
Na Li Li Li Na Li Na Li Li Li Na Li Na Na Na, ×1, 12.13, +9.7
Na Li Li Li Li Li Na Li Na Na Na Na Li Li Na, ×1, 12.00, +10.2, left the framework
Li Li Na Na Li Na Li Li Li Na Na Li Li Na Na, ×1, 12.27, +8.3
Na Li Na Li Na Na Na Li Li Li Li Li Li Na Na, ×1, 12.04, +9.4
Na Li Li Na Li Na Na Li Li Na Na Li Li Na Li, ×1, 12.41, +10.6
Na Li Li Li Na Na Li Na Li Li Na Li Li Na Na, ×1, 12.16, +9.7
Na Li Li Li Li Na Na Na Li Na Na Li Li Li Na, ×1, 12.18, +7.5
Na Li Li Li Na Na Li Li Li Na Na Li Li Na Na, ×1, 12.24, +6.3
Li Na Li Li Na Na Na Li Li Na Li Li Li Na Na, ×1, 12.12, +10.6
Na Li Li Li Na Na Na Li Li Na Na Li Li Li Na, ×1, 12.21, +7.0
Na Li Li Li Li Na Li Na Li Na Na Li Li Na Na, ×1, 12.27, +7.3
Na Na Li Na Li Na Li Li Li Li Na Li Li Na Na, ×1, 12.24, +6.5
Na Li Li Li Na Na Na Na Li Li Na Li Li Li Na, ×1, 12.12, +8.3
Na Li Na Li Na Na Li Li Li Li Na Li Li Na Na, ×1, 12.09, +8.5
Na Li Na Li Li Na Na Na Li Li Na Li Li Li Na, ×1, 12.07, +8.4
Na Li Na Li Li Na Na Li Li Na Na Li Li Li Na, ×1, 12.11, +6.6
Na Li Li Li Li Na Na Li Li Li Na Li Na Na Na, ×1, 12.04, +10.1
Na Li Na Li Li Na Li Li Li Na Na Li Li Na Na, ×1, 12.16, +6.1
Na Li Na Li Li Na Li Na Li Li Na Li Li Na Na, ×1, 12.11, +9.1
Na Li Na Li Na Na Na Li Li Li Na Li Li Li Na, ×1, 12.10, +9.8
Na Li Na Li Li Li Na Li Li Na Na Li Li Na Na, ×1, 12.09, +10.2
Na Li Na Li Li Li Na Na Li Li Na Li Li Na Na, ×1, 12.06, +10.3, left the framework
Na Li Na Li Na Na Li Li Li Na Li Li Li Na Na, ×1, 12.09, +10.8
Na Li Li Li Li Li Na Na Li Na Na Li Li Na Na, ×1, 12.16, +10.2
Na Na Li Na Li Li Na Li Li Li Na Li Li Na Na, ×1, 12.35, +9.1
Li Li Li Na Li Na Na Li Li Na Na Li Li Na Na, ×1, 12.32, +9.2
Li Na Li Li Li Na Na Li Li Na Na Li Li Na Na, ×1, 12.19, +10.1
Na Li Li Li Na Na Li Na Li Na Li Li Li Na Na, ×1, 12.41, +10.9, left the framework
Na Na Li Na Na Na Li Li Li Li Li Li Li Na Na, ×1, 12.30, +10.0
Na Li Li Li Na Li Na Na Li Li Na Li Li Na Na, ×1, 12.24, +10.5
Li Li Li Na Na Na Na Li Li Li Na Li Li Na Na, ×1, 12.17, +7.4
Na Na Li Na Li Na Li Li Li Na Li Li Li Na Na, ×1, 12.30, +9.7
Na Li Li Li Na Li Na Li Li Na Na Li Li Na Na, ×1, 12.10, +9.4
Na Li Li Li Li Na Li Li Li Na Na Li Na Na Na, ×1, 12.23, +6.9
Na Li Na Li Li Na Na Li Li Li Na Li Li Na Na, ×1, 11.95, +4.9
Na Li Li Na Li Li Na Li Na Li Na Li Li Na Na, ×1, 12.32, +9.2
Na Li Li Li Li Na Na Li Li Na Na Li Na Li Na, ×1, 12.28, +10.5
Na Li Li Li Na Na Li Li Li Li Na Li Na Na Na, ×1, 11.95, +7.0
Na Li Li Li Li Na Na Li Li Na Na Li Li Na Na, ×1, 12.04, +0.7
Na Li Li Li Li Na Na Na Li Li Na Li Li Na Na, ×1, 12.02, +4.1
Na Li Li Li Na Na Na Li Li Li Na Li Li Na Na, ×1, 11.99, +6.2
Na Li Li Na Li Li Na Na Li Li Na Li Li Na Na, ×1, 12.38, +8.1
Na Na Li Li Li Li Na Li Li Na Na Li Li Na Na, ×1, 12.09, +10.5
Li Li Li Li Li Na Na Na Li Na Na Li Li Na Na, ×1, 12.24, +10.0
Na Li Li Na Li Li Na Li Li Na Na Li Li Na Na, ×1, 12.30, +6.6
Na Na Li Li Na Na Li Li Li Na Li Li Li Na Na, ×1, 12.19, +10.8
Li Li Li Li Na Na Na Li Li Na Na Li Li Na Na, ×1, 12.18, +7.0
Na Na Li Li Li Na Li Na Li Na Li Li Li Na Na, ×1, 12.14, +10.7
Li Li Li Li Na Na Na Na Li Li Na Li Li Na Na, ×1, 12.21, +9.7
Na Li Li Na Na Li Na Li Li Li Na Li Li Na Na, ×1, 12.19, +6.2
Li Li Na Li Li Na Na Na Li Li Na Li Li Na Na, ×1, 12.13, +10.1
Na Li Na Na Li Li Na Li Li Li Na Li Li Na Na, ×1, 12.24, +9.0
Li Li Na Li Li Na Na Li Li Na Na Li Li Na Na, ×1, 12.15, +7.3
Na Li Na Na Na Na Li Li Li Li Li Li Li Na Na, ×1, 12.34, +10.0
Na Li Li Na Na Li Li Li Li Li Na Li Na Na Na, ×1, 12.22, +9.7
Na Li Li Li Li Na Na Li Na Li Na Li Li Na Na, ×1, 12.10, +11.0
Na Na Li Na Na Li Li Li Na Li Li Li Li Na Na, ×1, 12.20, +10.8
Li Li Na Li Na Na Na Li Li Li Na Li Li Na Na, ×1, 12.10, +8.9
Na Li Li Li Li Li Na Na Li Li Na Na Li Na Na, ×1, 11.93, +10.8, left the framework
Na Li Li Na Li Na Na Li Li Li Na Li Li Na Na, ×1, 12.14, +4.3
Na Li Li Li Li Li Na Li Li Na Na Na Li Na Na, ×1, 12.00, +5.3, left the framework
Na Na Li Li Li Na Na Li Li Li Na Li Li Na Na, ×1, 12.03, +9.9
Na Li Li Na Li Na Li Li Li Li Na Li Na Na Na, ×1, 12.23, +9.3
Na Li Na Li Li Na Li Li Li Na Li Na Li Na Na, ×1, 12.02, +10.7, left the framework

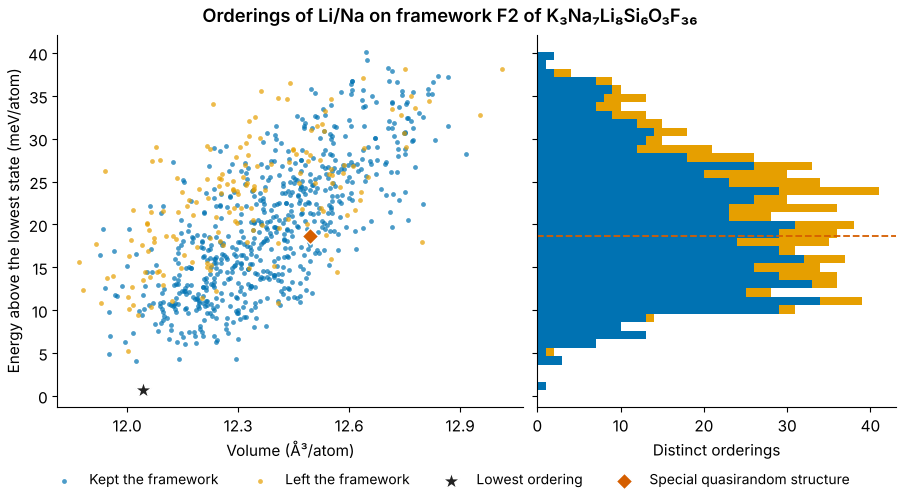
A sample of 820 orderings of Li/Na in the 63-atom cell of framework F2, weighted towards low energies, lies from +0.7 to +40.2 meV/atom once relaxed. The special quasirandom structure lies at +18.6. In 167 the atoms left the framework.
